# Inelastic neutron scattering: USb3Ir2, polymorph F1

USb3Ir2 is treated as an alloy, with no charges.

The potential here is PET-OMat (pet-omat-s v1.0.0), an open one that learned PBE and covers these elements. It has no spin–orbit coupling, and no bar covers that. U is given a mass of 238.03, and the heat and damage of radioactive decay are left out.

A neutron that creates a phonon loses that phonon's energy, so the scattering at each momentum transfer Q maps the spectrum. For one mode of angular frequency ω and eigenvector e, the strength is |Σ b·exp(−Q·U·Q/2)·(Q·e)/√m|²·(n + 1)·ħ/(2ω). Σ runs over the primitive cell's N atoms, b is the natural element's coherent scattering length in pymatgen's table, U the atom's mean square displacement, m its mass and n the mode's occupation. The dynamical matrix is taken at Q with the atoms' positions in its phases, so e already holds the phase factor through which the atoms interfere. S(Q, E) is the sum of the strengths in an energy bin, averaged over the directions of Q, and divided by N and by the bin's width. Modes under 0.1 THz are left out.

Polymorph F1's values are those of ordering F1-1 (C2/c, 24 atoms) alone. It stands for 100% of the weight at 300 K, which is its own and that of any other orderings that weren't calculated and are assigned to it. It is periodic, so disorder among the sites isn't included.

## Polymorph F1

The phonons are PET-OMat's, from a supercell of 288 atoms. In each of 40 shells of Q, 0.25 1/Å thick, 100 vectors were drawn at random. The table gives S(Q, E) in thousandths of fm² per meV and atom, averaged over ranges of Q in 1/Å. Empty rows are skipped. Below the optical modes the scattering comes from few of the vectors, and is the least sure. Warming fills the low modes, but its thermal factor also weakens every one-phonon line, so the warm spectrum can lie under the cold one at high energies.

| Energy (meV) | 20 K, Q 0 to 2 | 20 K, Q 2 to 4 | 20 K, Q 4 to 6 | 20 K, Q 6 to 8 | 20 K, Q 8 to 10 | 300 K, Q 2 to 10 |
| --- | --- | --- | --- | --- | --- | --- |
| 0.0 to 0.7 | 0.0 | 0.0 | 0.5 | 0.0 | 6.9 | 15.9 |
| 0.7 to 1.4 | 0.1 | 4.8 | 5.9 | 35.8 | 3.2 | 99.6 |
| 1.4 to 2.0 | 0.5 | 6.0 | 14.8 | 34.2 | 75.3 | 218.3 |
| 2.0 to 2.7 | 0.7 | 8.3 | 32.4 | 44.2 | 62.0 | 216.1 |
| 2.7 to 3.4 | 0.7 | 10.7 | 29.5 | 41.5 | 120.5 | 245.6 |
| 3.4 to 4.1 | 2.7 | 40.7 | 101.4 | 212.8 | 302.6 | 684.8 |
| 4.1 to 4.8 | 6.9 | 62.2 | 181.7 | 319.8 | 457.4 | 938.5 |
| 4.8 to 5.4 | 7.8 | 69.2 | 177.8 | 328.7 | 499.8 | 871.8 |
| 5.4 to 6.1 | 5.1 | 59.8 | 147.4 | 276.1 | 447.8 | 709.9 |
| 6.1 to 6.8 | 7.5 | 80.6 | 222.3 | 411.3 | 649.0 | 972.5 |
| 6.8 to 7.5 | 6.7 | 62.5 | 168.7 | 320.7 | 501.7 | 718.2 |
| 7.5 to 8.2 | 5.5 | 45.4 | 132.5 | 248.8 | 339.5 | 492.4 |
| 8.2 to 8.8 | 6.8 | 57.4 | 154.1 | 279.3 | 434.4 | 557.7 |
| 8.8 to 9.5 | 6.1 | 58.8 | 156.4 | 291.9 | 465.5 | 560.6 |
| 9.5 to 10.2 | 4.7 | 40.6 | 111.7 | 206.1 | 323.5 | 380.4 |
| 10.2 to 10.9 | 4.4 | 37.0 | 102.1 | 186.7 | 296.0 | 329.7 |
| 10.9 to 11.6 | 3.5 | 35.7 | 96.3 | 191.8 | 300.7 | 317.6 |
| 11.6 to 12.2 | 2.9 | 27.3 | 71.6 | 153.2 | 215.3 | 227.8 |
| 12.2 to 12.9 | 2.0 | 24.3 | 63.2 | 115.5 | 187.1 | 183.3 |
| 12.9 to 13.6 | 1.4 | 17.9 | 48.1 | 78.9 | 137.4 | 128.9 |
| 13.6 to 14.3 | 1.9 | 24.5 | 69.0 | 122.1 | 215.3 | 190.0 |
| 14.3 to 14.9 | 1.5 | 21.2 | 43.6 | 86.9 | 150.2 | 129.4 |
| 14.9 to 15.6 | 1.7 | 24.0 | 48.9 | 100.2 | 141.9 | 131.9 |
| 15.6 to 16.3 | 2.0 | 19.7 | 49.2 | 94.7 | 145.8 | 125.7 |
| 16.3 to 17.0 | 1.0 | 9.3 | 22.7 | 39.0 | 68.7 | 55.6 |
| 18.3 to 19.0 | 1.5 | 10.8 | 26.3 | 50.9 | 87.4 | 63.0 |
| 19.0 to 19.7 | 2.8 | 15.1 | 40.8 | 71.1 | 120.9 | 86.6 |
| 19.7 to 20.4 | 4.1 | 21.4 | 52.9 | 103.0 | 168.6 | 118.5 |
| 20.4 to 21.1 | 5.0 | 26.0 | 64.6 | 123.5 | 199.0 | 139.5 |
| 21.1 to 21.7 | 2.5 | 10.8 | 26.0 | 51.2 | 89.1 | 59.1 |
| 21.7 to 22.4 | 3.4 | 14.5 | 41.0 | 79.8 | 145.3 | 91.1 |
| 22.4 to 23.1 | 2.6 | 11.0 | 30.6 | 64.4 | 96.8 | 66.0 |
| 23.1 to 23.8 | 1.8 | 8.8 | 25.3 | 49.6 | 74.1 | 51.0 |
| 23.8 to 24.5 | 2.8 | 11.1 | 31.4 | 63.5 | 97.2 | 65.6 |
| 24.5 to 25.1 | 1.9 | 5.9 | 19.0 | 35.6 | 54.5 | 36.9 |
| 25.1 to 25.8 | 4.2 | 14.8 | 42.2 | 83.2 | 125.6 | 79.7 |
| 25.8 to 26.5 | 4.4 | 12.4 | 42.1 | 76.1 | 127.7 | 77.4 |

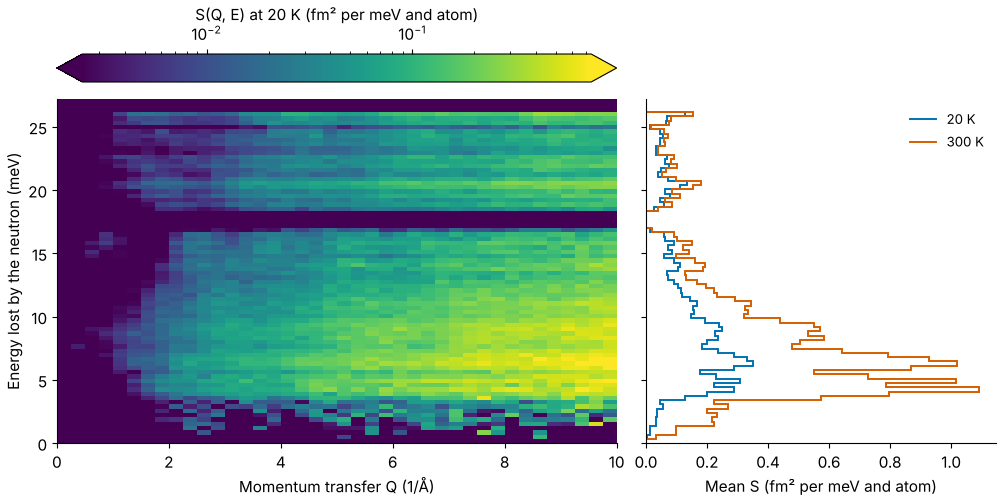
The coherent one-phonon scattering by a powder of F1 at 20 K (left, on a logarithmic scale), and its mean over Q from 2 to 10 1/Å at two temperatures (right). The speckle comes from sampling 100 vectors in each shell of Q.

These are the peaks of the mean spectrum at 20 K. A peak is a bin, 0.34 meV wide, that stands over three combined standard errors above the dip between it and any higher one. The search starts after the first bin that lies wholly above 0.1 THz, and at most the ten highest are listed.

| Energy (meV) | THz | S (fm² per meV and atom) | Standard error of S over ten batches of directions |
| --- | --- | --- | --- |
| 4.2 | 1.03 | 0.2877 | ±0.0124 |
| 4.9 | 1.19 | 0.3083 | ±0.0101 |
| 6.3 | 1.52 | 0.3514 | ±0.0066 |
| 9.0 | 2.18 | 0.2480 | ±0.0059 |
| 11.0 | 2.67 | 0.1687 | ±0.0032 |
| 14.1 | 3.41 | 0.1106 | ±0.0021 |
| 15.8 | 3.82 | 0.0928 | ±0.0033 |
| 19.5 | 4.72 | 0.0793 | ±0.0018 |
| 20.6 | 4.97 | 0.1329 | ±0.0021 |
| 26.0 | 6.28 | 0.1292 | ±0.0045 |

## Limits

As a test, six supercells were drawn from the harmonic phonons' own distribution of displacements, with zero-point motion. This is the rms force that the harmonic constants miss in them, as a share of the whole, at the first of 100, 300 and 600 K where it passes 40%. A large share need not shift an element's mean frequency much.

| T (K) | All atoms of F1 | Sb | Ir | U |
| --- | --- | --- | --- | --- |
| 600 | 33% | 26% | 34% | 51% |

The bars cover the sampling alone. Incoherent scattering, absorption, scattering by several phonons and the modes' widths are left out, as is which Q and E an instrument can reach. As relaxed in the potential, F1 has only the symmetry P1 within the tolerance used, so tensors' entries that DFT's C2/c forbids, and small differences between its equal sites, shouldn't be trusted. This potential isn't exactly invariant under rotation, so that need not be a real distortion. For U in F1 51% of the rms force isn't harmonic at 600 K, so that element's motion is rough from there. Neutrons are strongly absorbed by natural Ir, and that absorption is left out. The potential has no spins, and magnetic scattering is left out.
